# The vibrations of VXe2Se3N

The nominal charges in VXe2Se3N are V +5, Xe +2, Se -2 and N -3. These are the harmonic vibrations of its low states, in a learned interatomic potential.

## S1, at 0.0 meV/atom

Harmonic phonons, in a supercell of 112 atoms: the mean frequency is 5.14 THz and the highest 70.60 THz.
This small supercell only interpolates most wave vectors, so imaginary modes in it are weak evidence of instability. They came out at q = (0.5, 0, 0), 0.95i THz (its cell is too large to follow); q = (0.5, 0, 0.5), 0.95i THz (its cell is too large to follow); q = (0.5, 0.5, 0), 0.95i THz (its cell is too large to follow); q = (0.5, 0.5, 0.5), 0.95i THz (its cell is too large to follow).
On the mesh, 1.2% of the modes came out below 0.3i THz. Imaginary modes count as real in what follows.
The zero-point energy is 32.0 meV/atom. The vibrational free energy is -60.1 meV/atom at 300 K and -455.3 at 900 K, with entropies of 5.78 and 8.95 k per atom.

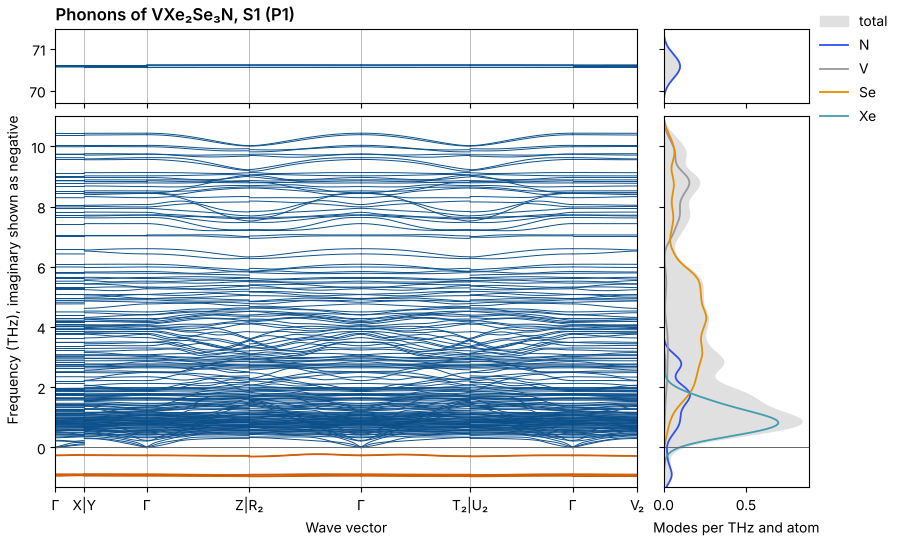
The phonon dispersion of S1, the lowest state, and its density of states by element, from finite displacements in a supercell of 896 atoms in the learned potential, with no splitting of longitudinal and transverse optical modes at Γ (the frequency axis is broken). Branches fall to 0.96i THz, but the energy rises when the atoms are moved along the softest, so that may be a roughness of the potential, and is no sound sign of an instability. The top tenth of the frequency range, which ends near 70.6 THz, is 100% N by kinetic energy.

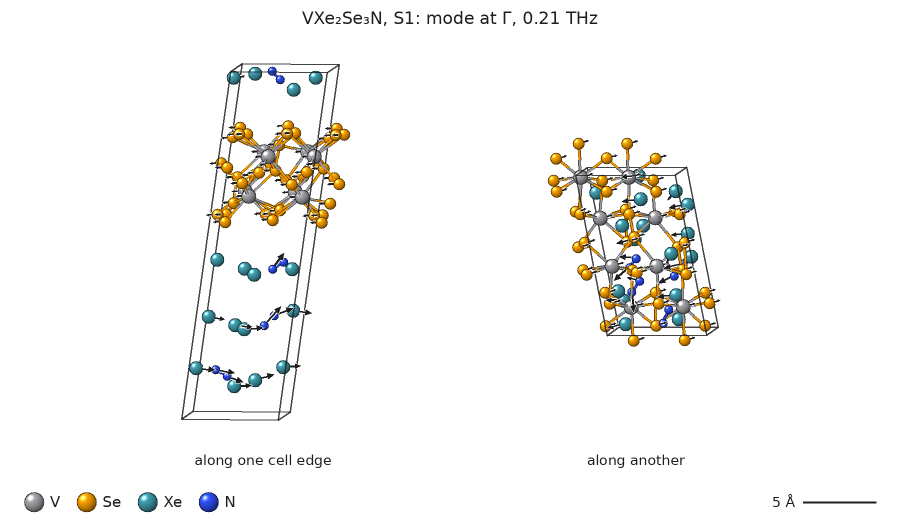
The lowest real optical mode at Γ, in S1: 0.21 THz (7 cm⁻¹). By kinetic energy it is 59% Xe and 27% Se. The arrows give the atoms' displacements, much enlarged and seen along two edges of the cell. Those under 15% of the largest are left out.

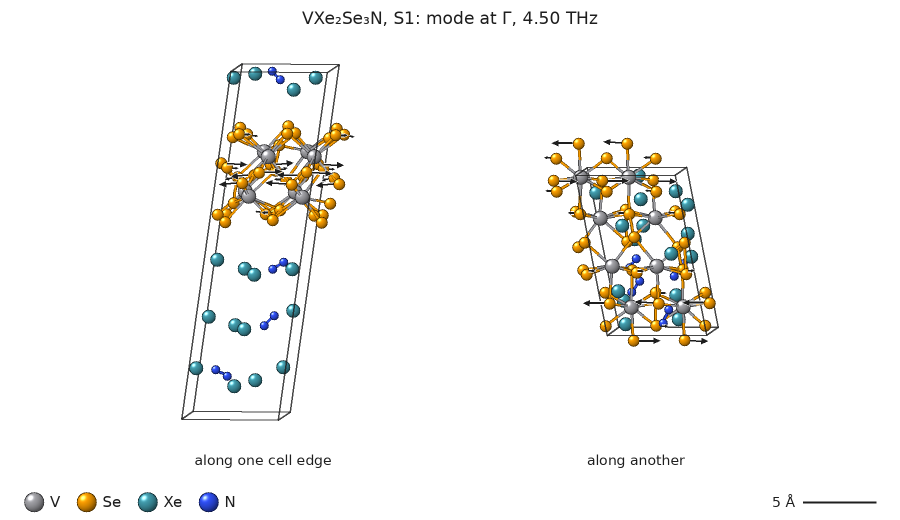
The mode at Γ in which Se carries most of the motion, in S1: 4.50 THz (150 cm⁻¹). By kinetic energy it is 98% Se. The arrows give the atoms' displacements, much enlarged and seen along two edges of the cell. Those under 15% of the largest are left out.

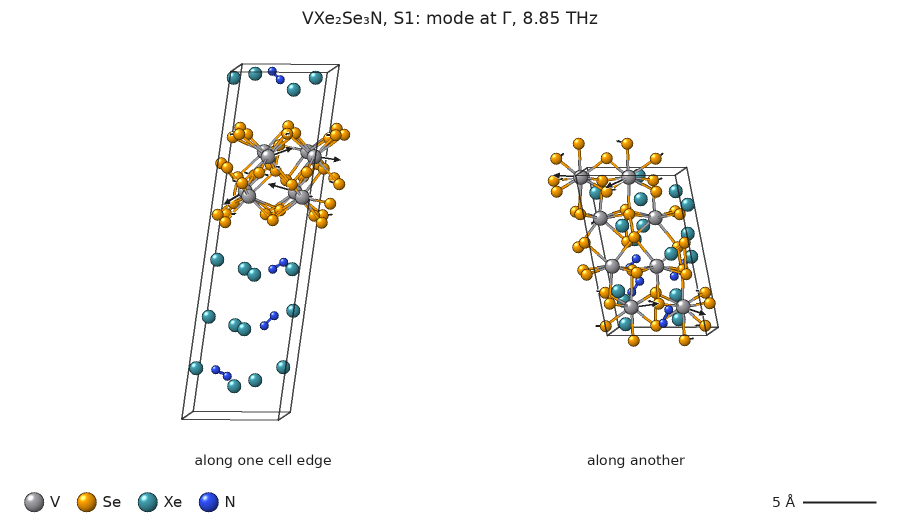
The mode at Γ in which V carries most of the motion, in S1: 8.85 THz (295 cm⁻¹). By kinetic energy it is 84% V and 16% Se. The arrows give the atoms' displacements, much enlarged and seen along two edges of the cell. Those under 15% of the largest are left out.

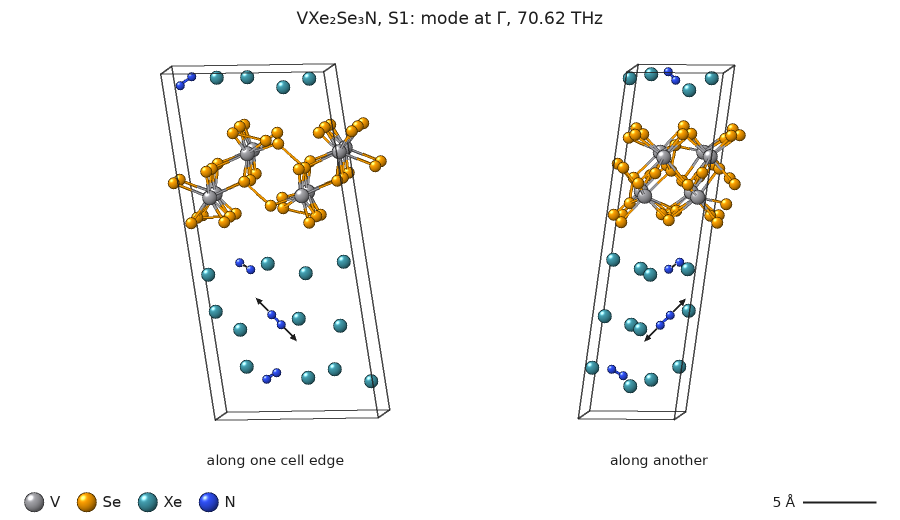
The highest mode at Γ, in S1: 70.62 THz (2355 cm⁻¹). By kinetic energy it is 100% N. The arrows give the atoms' displacements, much enlarged and seen along two edges of the cell. Those under 15% of the largest are left out.

## S2, at +0.2 meV/atom

Harmonic phonons, in a supercell of 112 atoms: the mean frequency is 5.08 THz and the highest 70.59 THz.
This small supercell only interpolates most wave vectors, so imaginary modes in it are weak evidence of instability. They came out at q = (0.5, 0, 0.5), 0.93i THz (its cell is too large to follow); q = (0.5, 0, 0), 0.93i THz (its cell is too large to follow); q = (0.5, 0.5, 0), 0.93i THz (its cell is too large to follow); q = (0.5, 0.5, 0.5), 0.93i THz (its cell is too large to follow).
On the mesh, 1.9% of the modes came out below 0.3i THz. Imaginary modes count as real in what follows.
The zero-point energy is 31.6 meV/atom. The vibrational free energy is -62.1 meV/atom at 300 K and -461.2 at 900 K, with entropies of 5.86 and 9.03 k per atom.

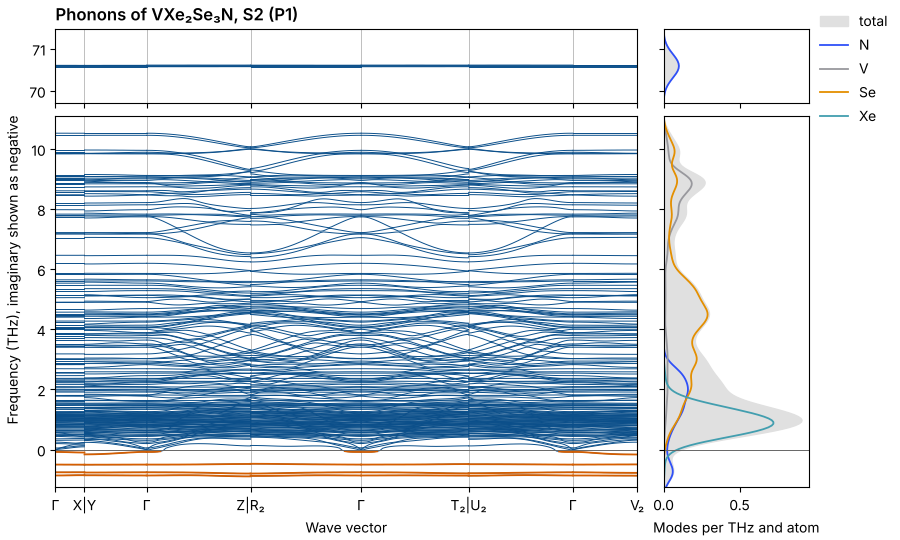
The phonon dispersion of S2, at +0.2 meV/atom, and its density of states by element, from finite displacements in a supercell of 896 atoms in the learned potential, with no splitting of longitudinal and transverse optical modes at Γ (the frequency axis is broken). Branches fall to 0.89i THz, but the energy rises when the atoms are moved along the softest, so that may be a roughness of the potential, and is no sound sign of an instability. The top tenth of the frequency range, which ends near 70.6 THz, is 100% N by kinetic energy.

## S3, at +0.4 meV/atom

Harmonic phonons, in a supercell of 112 atoms: the mean frequency is 5.14 THz and the highest 70.62 THz.
This small supercell only interpolates most wave vectors, so imaginary modes in it are weak evidence of instability. They came out at q = (0.5, 0, 0), 1.05i THz (its cell is too large to follow); q = (0.5, 0, 0.5), 1.05i THz (its cell is too large to follow); q = (0.5, 0.5, 0), 1.05i THz (its cell is too large to follow); q = (0.5, 0.5, 0.5), 1.05i THz (its cell is too large to follow).
On the mesh, 1.8% of the modes came out below 0.3i THz. Imaginary modes count as real in what follows.
The zero-point energy is 32.1 meV/atom. The vibrational free energy is -60.0 meV/atom at 300 K and -455.1 at 900 K, with entropies of 5.78 and 8.95 k per atom.

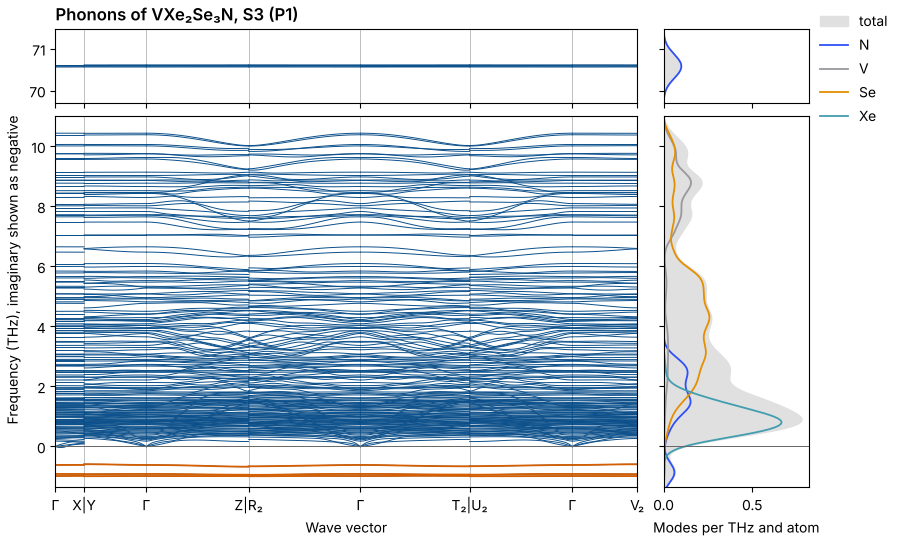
The phonon dispersion of S3, at +0.4 meV/atom, and its density of states by element, from finite displacements in a supercell of 896 atoms in the learned potential, with no splitting of longitudinal and transverse optical modes at Γ (the frequency axis is broken). Branches fall to 0.99i THz, but the energy rises when the atoms are moved along the softest, so that may be a roughness of the potential, and is no sound sign of an instability. The top tenth of the frequency range, which ends near 70.6 THz, is 100% N by kinetic energy.
